# Piezoelectricity, polarisation and second harmonics: Ta4Se3O19, polymorph S1

The nominal charges in Ta4Se3O19 are Ta +5, Se +6 and O -2.

## Strained cells

The point group 1 has no inversion centre, so a strain can polarise the crystal. The relaxed cell was strained in each of the six ways, in both senses, with the atoms held at their fractional places. Each cell gave its polarisation as a Berry phase, its stress and its forces, in r²SCAN+rVV10 in our DFT code, on a mesh of 5×5×4 k-points. Shears are engineering strains, and a positive stress is a tension. The phases are along the cell's three vectors, in cycles, and only their changes mean anything. For each cell our DFT code printed the axis, the mesh, and the electronic, ionic and total phases, and returned the stress in GPa, as xx, yy, zz, yz, xz and xy, and the forces in eV/Å:

```
strain xx +1%
b1 5×5×4 0.16633565 111.48030149 111.64663713
b2 5×5×4 -0.32849667 103.72962405 103.40112738
b3 5×5×4 -0.56314761 102.46013657 101.89698896
stress 3.3559 1.1926 1.0064 -0.0865 0.0495 0.2410
O1 0.42096 -0.05143 -0.07628
O2 0.07680 -0.01102 0.00272
O3 0.00900 -0.02741 -0.01828
O4 -0.16338 0.06879 0.07059
O5 -0.02646 -0.05014 -0.02898
O6 -0.06751 0.04092 -0.01305
O7 -0.03118 -0.02875 -0.01341
O8 -0.10218 -0.05293 0.00314
O9 -0.08818 0.00467 0.02749
O10 -0.06369 0.11273 -0.03180
O11 0.01314 -0.01852 -0.02815
O12 0.44626 0.32534 -0.10025
O13 -0.00258 0.03356 -0.05912
O14 0.05586 -0.06036 0.02394
O15 -0.00617 -0.12281 -0.07484
O16 -0.44590 -0.32047 0.08410
O17 0.05214 0.08475 0.02591
O18 -0.21184 -0.04646 0.03141
O19 -0.14856 -0.04020 -0.00025
Se1 0.34883 0.15001 0.00571
Se2 0.44721 -0.08202 0.04457
Se3 -0.41696 0.05431 0.08862
Ta1 0.02996 0.16690 0.05182
Ta2 -0.02316 -0.12247 0.05497
Ta3 -0.06225 -0.03945 -0.16004
Ta4 -0.04020 0.03247 0.08950

strain xx -1%
b1 5×5×4 0.17576723 111.48030149 111.65606872
b2 5×5×4 -0.32934127 103.72962405 103.40028277
b3 5×5×4 -0.56467560 102.46013657 101.89546096
stress -3.5929 -1.2990 -1.0971 0.0899 -0.0544 -0.2549
O1 -0.48168 0.05842 0.08848
O2 -0.07990 0.01396 -0.00211
O3 -0.00745 0.02416 0.01444
O4 0.19200 -0.07939 -0.07872
O5 0.03172 0.04574 0.03156
O6 0.06878 -0.03669 0.00911
O7 0.03046 0.03134 0.01788
O8 0.10235 0.05378 -0.00219
O9 0.08990 -0.00605 -0.03111
O10 0.07514 -0.11794 0.03864
O11 -0.01065 0.01570 0.03518
O12 -0.46822 -0.34915 0.10659
O13 0.00385 -0.03807 0.05706
O14 -0.06825 0.06486 -0.02456
O15 -0.00171 0.13209 0.08598
O16 0.46726 0.34363 -0.08984
O17 -0.05263 -0.08637 -0.02626
O18 0.23193 0.05284 -0.04238
O19 0.16289 0.04885 0.01012
Se1 -0.36513 -0.15894 -0.00535
Se2 -0.49192 0.09086 -0.05011
Se3 0.47775 -0.05800 -0.09754
Ta1 -0.02604 -0.17519 -0.06171
Ta2 0.01488 0.13066 -0.05659
Ta3 0.06501 0.03693 0.16378
Ta4 0.03960 -0.03804 -0.09035

strain yy +1%
b1 5×5×4 0.17344321 111.48030149 111.65374470
b2 5×5×4 -0.33387588 103.72962405 103.39574817
b3 5×5×4 -0.56144521 102.46013657 101.89869135
stress 1.1952 3.2807 1.1736 -0.1396 -0.0416 -0.0273
O1 -0.03267 -0.08115 -0.03130
O2 0.11438 0.03084 0.04777
O3 -0.02497 0.06993 0.09452
O4 -0.03415 0.00710 0.01685
O5 -0.03564 -0.07349 -0.01054
O6 -0.09206 -0.01521 0.00540
O7 -0.01292 -0.08299 -0.02479
O8 -0.07327 -0.04002 -0.07464
O9 -0.08655 0.04351 0.06382
O10 0.02620 0.10461 0.00966
O11 0.05001 -0.09970 0.00561
O12 0.22685 0.17326 -0.04898
O13 -0.01691 0.17083 0.07196
O14 -0.10302 -0.38891 0.04610
O15 -0.09044 -0.12405 -0.02613
O16 -0.23248 -0.16104 0.03692
O17 0.09717 0.18667 -0.05390
O18 -0.03619 0.01432 -0.02686
O19 -0.02389 0.07754 0.07699
Se1 0.19734 -0.15951 0.04877
Se2 0.06922 0.29353 -0.06171
Se3 0.26444 0.23133 -0.12865
Ta1 -0.06625 -0.14691 -0.07511
Ta2 -0.02299 0.16544 0.02459
Ta3 -0.04891 -0.13866 0.07414
Ta4 -0.01232 -0.05727 -0.06048

strain yy -1%
b1 5×5×4 0.16856078 111.48030149 111.64886227
b2 5×5×4 -0.32395114 103.72962405 103.40567290
b3 5×5×4 -0.56637469 102.46013657 101.89376188
stress -1.2963 -3.5044 -1.2748 0.1522 0.0451 0.0365
O1 0.02751 0.08646 0.03346
O2 -0.12369 -0.04659 -0.05284
O3 0.02599 -0.07471 -0.10247
O4 0.03873 -0.00870 -0.01643
O5 0.03271 0.08308 0.01067
O6 0.10451 0.02516 -0.01222
O7 0.01252 0.08508 0.03035
O8 0.07959 0.05100 0.07538
O9 0.08999 -0.04441 -0.06778
O10 -0.02849 -0.10656 -0.01141
O11 -0.05515 0.10692 -0.00424
O12 -0.23589 -0.17784 0.04983
O13 0.01970 -0.17743 -0.08043
O14 0.12192 0.43852 -0.05285
O15 0.09952 0.13091 0.02597
O16 0.24137 0.16406 -0.03713
O17 -0.10560 -0.19578 0.05996
O18 0.03656 -0.01499 0.02774
O19 0.02517 -0.08011 -0.07866
Se1 -0.20969 0.16411 -0.04901
Se2 -0.07803 -0.31625 0.06995
Se3 -0.28307 -0.27194 0.14123
Ta1 0.07091 0.17413 0.08253
Ta2 0.03240 -0.18377 -0.02775
Ta3 0.04894 0.14084 -0.08028
Ta4 0.01151 0.04880 0.06644

strain zz +1%
b1 5×5×4 0.17110927 111.48030149 111.65141075
b2 5×5×4 -0.32344277 103.72962405 103.40618128
b3 5×5×4 -0.56728984 102.46013657 101.89284673
stress 1.0072 1.1692 3.4479 0.1767 -0.2316 0.0490
O1 -0.01673 -0.03101 -0.05582
O2 0.01271 0.00482 0.02891
O3 -0.06284 0.18335 0.27378
O4 0.02391 -0.00551 0.06665
O5 -0.00883 -0.00513 -0.01940
O6 -0.05173 -0.00188 -0.00628
O7 0.01003 -0.14955 -0.21614
O8 -0.07283 0.05612 -0.17759
O9 -0.13465 0.03473 0.06978
O10 0.00234 0.09746 0.02797
O11 -0.12019 0.07883 -0.27578
O12 0.01742 -0.00054 0.00934
O13 -0.07436 0.18420 0.03479
O14 0.03866 0.01272 0.01233
O15 0.04051 -0.01074 -0.07502
O16 -0.00804 -0.01710 0.01216
O17 -0.04781 0.04842 0.20403
O18 -0.04193 0.01844 -0.16732
O19 -0.05364 0.02670 0.08999
Se1 0.14417 -0.28067 -0.07140
Se2 -0.03442 0.18688 0.40773
Se3 0.22113 -0.36837 -0.03755
Ta1 0.20196 0.14919 0.07085
Ta2 -0.13176 -0.12907 -0.06791
Ta3 0.06275 0.08310 -0.04970
Ta4 0.08414 -0.16539 -0.08834

strain zz -1%
b1 5×5×4 0.17101438 111.48030149 111.65131587
b2 5×5×4 -0.33437944 103.72962405 103.39524461
b3 5×5×4 -0.56055680 102.46013657 101.89957976
stress -1.0965 -1.2797 -3.6962 -0.1960 0.2605 -0.0479
O1 0.01035 0.03231 0.05881
O2 -0.01261 -0.00510 -0.02880
O3 0.06736 -0.19989 -0.29495
O4 -0.02351 0.00489 -0.06981
O5 0.00950 0.00430 0.02051
O6 0.05566 0.00907 -0.00072
O7 -0.01005 0.17009 0.24276
O8 0.07746 -0.06693 0.19603
O9 0.14566 -0.03793 -0.07475
O10 0.00115 -0.10086 -0.02703
O11 0.13582 -0.09354 0.30827
O12 -0.02066 -0.00121 -0.01095
O13 0.07747 -0.20321 -0.02576
O14 -0.03751 -0.00742 -0.00990
O15 -0.04337 0.01106 0.07754
O16 0.00989 0.02059 -0.01384
O17 0.05936 -0.04286 -0.22927
O18 0.03460 -0.02595 0.19212
O19 0.05116 -0.03366 -0.09831
Se1 -0.15825 0.30481 0.07255
Se2 0.03676 -0.20950 -0.44975
Se3 -0.23919 0.39720 0.03347
Ta1 -0.21426 -0.15246 -0.07934
Ta2 0.13870 0.13745 0.06323
Ta3 -0.06047 -0.08756 0.04957
Ta4 -0.09106 0.17631 0.09834

strain yz +2%
b1 5×5×4 0.17214545 111.48030149 111.65244694
b2 5×5×4 -0.32901242 103.72962405 103.40061162
b3 5×5×4 -0.55928041 102.46013657 101.90085616
stress -0.2205 -0.3690 0.2690 2.7556 0.0969 -0.1328
O1 -0.03920 -0.08531 -0.04921
O2 -0.01419 0.06281 0.00980
O3 -0.07901 0.28282 0.36299
O4 -0.04855 0.04603 -0.02571
O5 0.00967 -0.02534 0.02016
O6 0.13068 0.01207 0.00505
O7 0.06336 -0.06464 -0.31564
O8 0.10189 -0.05781 0.15514
O9 -0.16466 0.05482 0.09288
O10 0.06284 0.06181 0.12947
O11 0.11282 -0.09086 0.22926
O12 -0.12077 -0.09631 0.00566
O13 -0.13001 0.16003 0.38399
O14 0.06926 0.13516 -0.08629
O15 -0.05231 -0.07881 -0.03412
O16 0.13709 0.08308 -0.04231
O17 -0.09588 -0.09788 0.02343
O18 0.02455 -0.07986 0.12288
O19 0.05326 0.16950 0.16972
Se1 0.02881 0.07778 -0.57352
Se2 -0.08943 -0.11391 0.45448
Se3 -0.08899 -0.25973 -0.74523
Ta1 0.06017 -0.07189 0.32370
Ta2 -0.10401 0.05223 -0.31612
Ta3 -0.22168 0.18589 -0.05113
Ta4 0.39425 -0.26168 -0.24931

strain yz -2%
b1 5×5×4 0.16998828 111.48030149 111.65028977
b2 5×5×4 -0.32920864 103.72962405 103.40041540
b3 5×5×4 -0.56861744 102.46013657 101.89151912
stress 0.1317 0.2150 -0.4779 -2.7743 -0.0861 0.1404
O1 0.03301 0.08577 0.04955
O2 0.01482 -0.06263 -0.01064
O3 0.08871 -0.30511 -0.40269
O4 0.04987 -0.04642 0.02235
O5 -0.01065 0.02259 -0.01899
O6 -0.11272 0.00017 -0.01319
O7 -0.06734 0.07179 0.33404
O8 -0.08891 0.04641 -0.12740
O9 0.18916 -0.05468 -0.09874
O10 -0.07381 -0.07172 -0.13589
O11 -0.10645 0.09112 -0.21197
O12 0.11652 0.09343 -0.00639
O13 0.14083 -0.19073 -0.41160
O14 -0.06496 -0.12034 0.08665
O15 0.05210 0.08288 0.03417
O16 -0.13337 -0.07906 0.04394
O17 0.08881 0.08498 -0.02058
O18 -0.02750 0.07671 -0.11162
O19 -0.05860 -0.18360 -0.18932
Se1 -0.05259 -0.02805 0.57151
Se2 0.08239 0.07727 -0.46217
Se3 0.06550 0.29606 0.77380
Ta1 -0.07896 0.07172 -0.32567
Ta2 0.11629 -0.04509 0.32209
Ta3 0.22991 -0.18323 0.03802
Ta4 -0.39208 0.26977 0.27077

strain xz +2%
b1 5×5×4 0.16627236 111.48030149 111.64657385
b2 5×5×4 -0.32483828 103.72962405 103.40478576
b3 5×5×4 -0.57556828 102.46013657 101.88456829
stress 0.0408 -0.1336 -0.5683 0.0920 2.3082 -0.2044
O1 -0.19128 -0.02250 0.06948
O2 0.02091 -0.02896 0.02882
O3 0.03619 -0.09183 -0.15783
O4 0.11802 -0.04595 0.04323
O5 -0.01815 -0.01501 0.00931
O6 -0.01435 0.10278 -0.11266
O7 -0.00806 0.10101 0.11524
O8 -0.02622 0.12474 -0.17358
O9 0.07110 -0.13960 -0.23370
O10 -0.05159 0.13431 -0.00713
O11 -0.12059 0.08809 -0.25008
O12 -0.19094 -0.12518 0.05015
O13 -0.04986 -0.11032 -0.00623
O14 0.10493 0.08121 0.01175
O15 -0.15357 -0.02805 0.09457
O16 0.17030 0.13405 -0.02475
O17 -0.01920 -0.13923 -0.08304
O18 0.16742 0.03987 0.03732
O19 -0.01908 0.03835 -0.00545
Se1 -0.03469 -0.02668 0.33993
Se2 0.16246 -0.10846 -0.07176
Se3 0.14967 -0.08590 0.47370
Ta1 0.06820 0.13878 0.25496
Ta2 -0.05654 -0.14424 -0.46907
Ta3 -0.39221 -0.23447 -0.07378
Ta4 0.27708 0.36320 0.14063

strain xz -2%
b1 5×5×4 0.17576994 111.48030149 111.65607143
b2 5×5×4 -0.33293914 103.72962405 103.39668491
b3 5×5×4 -0.55229199 102.46013657 101.90784457
stress -0.1676 0.0394 0.4147 -0.0919 -2.3113 0.1806
O1 0.17983 0.02765 -0.06936
O2 -0.02215 0.03297 -0.02616
O3 -0.03460 0.08428 0.15282
O4 -0.13148 0.05236 -0.05734
O5 0.01851 0.01319 -0.00786
O6 0.01659 -0.10065 0.11110
O7 0.01474 -0.09306 -0.12001
O8 0.02680 -0.12757 0.17552
O9 -0.06815 0.13120 0.22109
O10 0.07078 -0.14871 0.01780
O11 0.12768 -0.09760 0.27376
O12 0.18666 0.12082 -0.05181
O13 0.05511 0.09938 0.00946
O14 -0.10608 -0.07625 -0.01291
O15 0.13643 0.02679 -0.08293
O16 -0.16610 -0.12942 0.02936
O17 0.02163 0.13273 0.06941
O18 -0.14294 -0.03468 -0.03223
O19 0.03266 -0.03753 -0.00077
Se1 0.02874 0.03708 -0.33908
Se2 -0.16993 0.10151 0.06825
Se3 -0.15192 0.10216 -0.49101
Ta1 -0.09578 -0.15652 -0.25366
Ta2 0.07599 0.16887 0.47448
Ta3 0.38458 0.23486 0.09703
Ta4 -0.28765 -0.36386 -0.15492

strain xy +2%
b1 5×5×4 0.16733649 111.48030149 111.64763798
b2 5×5×4 -0.33528270 103.72962405 103.39434135
b3 5×5×4 -0.56162566 102.46013657 101.89851091
stress 0.4048 -0.1493 0.0466 -0.1319 -0.1968 2.6585
O1 -0.08391 0.00007 -0.01107
O2 -0.09634 0.05230 -0.03946
O3 0.01073 -0.07437 -0.08530
O4 0.19679 -0.07915 -0.02693
O5 0.04473 -0.00102 0.03320
O6 0.05257 -0.18102 0.11276
O7 -0.08401 -0.03159 0.05538
O8 -0.03642 -0.15370 0.07513
O9 0.02904 -0.10423 -0.10680
O10 0.18844 0.13806 0.10329
O11 0.00124 0.08149 0.08603
O12 0.65393 0.45342 -0.12555
O13 0.12187 -0.07965 -0.15013
O14 -0.16047 -0.25718 0.05472
O15 -0.19558 -0.19273 -0.03114
O16 -0.63343 -0.46780 0.13093
O17 0.14249 0.14100 -0.01391
O18 -0.05192 -0.04480 -0.04799
O19 -0.12628 -0.06538 0.01653
Se1 0.17877 0.46790 0.04882
Se2 -0.14995 0.19175 -0.06778
Se3 -0.01359 0.59829 -0.07203
Ta1 0.48732 0.08936 0.07042
Ta2 -0.37834 -0.17150 -0.14116
Ta3 -0.10803 -0.16737 -0.18197
Ta4 0.01029 -0.14213 0.31403

strain xy -2%
b1 5×5×4 0.17487691 111.48030149 111.65517840
b2 5×5×4 -0.32235887 103.72962405 103.40726517
b3 5×5×4 -0.56622601 102.46013657 101.89391055
stress -0.5879 -0.0215 -0.1475 0.1411 0.1881 -2.6748
O1 0.08395 0.00529 0.01747
O2 0.08145 -0.02728 0.04065
O3 -0.01235 0.07552 0.07752
O4 -0.18334 0.07447 0.02327
O5 -0.03420 0.00758 -0.02388
O6 -0.04788 0.18262 -0.11381
O7 0.08532 0.03310 -0.05193
O8 0.04161 0.15815 -0.07508
O9 -0.02276 0.09946 0.09741
O10 -0.20240 -0.15015 -0.11743
O11 -0.00851 -0.07172 -0.08204
O12 -0.70929 -0.48915 0.14013
O13 -0.12216 0.07235 0.14422
O14 0.16035 0.27955 -0.05860
O15 0.22431 0.22590 0.03499
O16 0.69066 0.50263 -0.14384
O17 -0.15804 -0.15997 0.02559
O18 0.05649 0.04419 0.05001
O19 0.14065 0.07186 -0.01456
Se1 -0.22354 -0.48720 -0.04864
Se2 0.12939 -0.19787 0.06683
Se3 0.00578 -0.62199 0.07433
Ta1 -0.46042 -0.11618 -0.07629
Ta2 0.35546 0.17077 0.13762
Ta3 0.12126 0.16534 0.19219
Ta4 0.00815 0.15274 -0.31614
```

A change of one cycle is a polarisation of one electron's charge times that vector over the volume. For the strain xz the phases change by -0.00950, 0.00810, -0.02328 over 4%. Multiplying by the unstrained vectors, dividing by 354.75 Å³ and by the strain, and taking 1 e/Å² as 16.022 C/m² gives -0.051, -0.004, -0.207 C/m² along x, y and z. Here and below a 3×6 matrix has the polarisation along x, y and z as rows and the strains xx, yy, zz, yz, xz and xy as columns. With the atoms held, and averaged over the symmetry, the piezoelectric tensor e in C/m² is:

```
-0.144   0.009   0.077   0.020  -0.051  -0.106
 0.020  -0.116   0.121   0.026  -0.004  -0.081
 0.027   0.088  -0.120   0.083  -0.207   0.041
```

Real atoms don't stay put. The strain's forces on them, Λ, shift them by Φ⁻¹Λ, where Φ is the force constants, and the Born charges turn those shifts into a polarisation. The shifts, in Å for a strain of 1, are the following for one atom of each site, along x, y and z:

| Site | xx | yy | zz | yz | xz | xy |
| --- | --- | --- | --- | --- | --- | --- |
| O1 | 1.19 -0.82 -0.31 | 1.27 -3.53 1.44 | 0.63 -0.98 -1.57 | 0.16 -0.07 -1.48 | -0.24 -0.54 0.74 | -1.38 0.81 -0.84 |
| O2 | 2.43 0.82 0.20 | 2.33 1.18 1.06 | 0.81 0.38 0.95 | 0.09 -0.09 1.11 | 0.35 0.23 0.13 | -1.79 -0.20 -1.11 |
| O3 | -0.06 -1.01 0.60 | 0.22 -1.23 0.05 | 1.93 -0.14 0.39 | 0.48 -0.13 -0.34 | 0.75 0.16 0.04 | -0.07 0.67 0.37 |
| O4 | 1.44 1.63 0.57 | -0.18 0.99 0.23 | -0.51 1.08 2.99 | 0.09 -0.05 0.55 | 3.27 2.84 -0.30 | -0.50 -1.50 0.56 |
| O5 | -1.52 -0.67 -0.43 | -2.43 -2.39 -2.41 | -0.19 -0.15 -1.28 | 0.10 0.02 0.93 | -0.26 0.00 -0.99 | 0.35 0.16 0.13 |
| O6 | 0.57 0.32 -0.56 | 0.92 1.22 0.55 | -0.93 0.69 1.20 | -0.10 0.18 0.56 | -1.56 -0.82 -1.40 | 1.54 0.09 -0.09 |
| O7 | 0.03 -1.01 -0.49 | 0.52 1.27 0.46 | 0.09 2.19 1.23 | 0.12 0.04 0.17 | 1.09 0.44 -0.21 | -0.90 0.25 -0.43 |
| O8 | -0.66 -0.14 0.20 | 0.59 -1.56 -0.98 | 0.88 -1.53 -2.56 | -0.13 0.02 0.34 | 3.26 -0.62 -0.07 | -1.19 -0.42 -0.14 |
| O9 | -1.61 -0.17 0.14 | -1.36 -0.45 -0.10 | -1.95 -0.60 -0.02 | -0.65 -0.27 0.15 | 0.32 -0.63 -0.72 | -0.03 -0.66 0.01 |
| O10 | -0.46 0.97 -0.20 | 0.03 2.38 -0.79 | 0.70 1.05 -1.55 | 0.34 -0.31 0.47 | 0.68 0.01 -0.49 | 0.69 -0.19 -0.48 |
| O11 | -0.56 -0.25 0.43 | 1.62 -0.96 0.10 | -0.31 -0.54 -1.16 | 0.12 0.28 -0.73 | -0.34 -0.04 0.02 | -1.74 0.16 0.42 |
| O12 | -0.28 1.00 -0.44 | 0.57 2.66 -0.31 | 0.70 0.15 0.37 | 1.03 0.47 -1.54 | -2.24 -0.45 1.43 | 2.21 -0.04 -0.42 |
| O13 | -0.96 0.74 -0.19 | -2.69 2.06 -0.73 | -2.36 0.79 -1.27 | -1.33 -0.17 0.89 | -2.13 1.07 0.12 | 1.49 -0.55 -0.03 |
| O14 | 1.05 -1.46 -0.53 | 0.20 -3.18 -1.14 | 0.63 -0.67 -0.58 | 0.41 0.03 -1.80 | -0.06 -0.11 0.39 | -1.26 0.99 1.41 |
| O15 | 2.14 -1.35 1.29 | 0.27 -1.63 0.99 | -0.85 -0.23 -1.74 | -0.86 0.02 -0.51 | -1.84 1.35 -0.19 | 0.70 -1.27 0.67 |
| O16 | -0.62 0.22 -0.06 | 0.14 2.59 -0.36 | 1.36 -0.72 0.64 | 0.89 0.94 -1.23 | -1.49 -1.30 1.22 | 1.66 0.15 1.04 |
| O17 | -0.35 1.23 0.60 | 0.74 1.26 0.57 | 1.39 0.66 2.11 | -0.02 -0.07 0.92 | 0.16 0.13 -0.44 | 1.92 -0.12 1.01 |
| O18 | -2.19 -0.43 -1.42 | -0.86 -0.35 -0.55 | -1.31 -0.68 -1.77 | 0.16 -0.60 0.55 | -0.63 -0.38 -0.72 | -0.85 -0.09 -0.91 |
| O19 | -2.19 0.38 0.46 | -1.84 0.37 0.86 | -0.32 -0.59 1.50 | -0.30 0.12 1.03 | -0.75 0.11 -0.39 | 0.24 -0.51 0.35 |
| Se1 | 1.54 0.96 0.54 | -0.29 -0.19 1.15 | -0.54 -0.80 -0.55 | -0.82 0.24 -0.18 | -0.62 -0.18 2.06 | 0.53 0.20 -0.42 |
| Se2 | 2.53 -0.18 -0.46 | 0.22 2.34 0.32 | -0.63 1.66 2.94 | 0.06 -0.13 0.75 | 2.10 -0.75 0.11 | -0.17 0.63 -0.58 |
| Se3 | -0.30 -0.68 0.24 | 1.19 -1.88 0.08 | 0.79 -0.75 -0.69 | 0.11 -0.07 -1.54 | -0.03 -0.18 0.45 | -1.07 1.27 0.06 |
| Ta1 | -0.65 0.14 0.07 | -0.75 -0.55 -0.46 | 0.54 0.26 0.63 | -0.04 -0.15 1.09 | -0.34 0.11 0.26 | 0.53 0.24 0.41 |
| Ta2 | -0.12 -0.39 -0.42 | 0.23 0.29 0.30 | -0.26 -0.32 -0.12 | -0.06 -0.06 0.00 | 0.18 0.03 -0.72 | -0.75 0.13 -0.77 |
| Ta3 | -0.44 -0.14 -0.31 | -0.47 -0.73 0.24 | -0.29 0.17 0.07 | -0.53 0.44 -0.04 | -1.10 -0.38 -0.36 | -0.15 0.13 -0.41 |
| Ta4 | 0.04 0.30 0.49 | -0.19 0.01 -0.58 | -0.01 -0.39 -0.18 | 0.67 -0.63 -0.12 | 1.46 -0.09 0.06 | 0.00 -0.32 0.19 |

They add this to e, in C/m²:

```
 0.298  -0.009  -0.106  -0.007   0.078  -0.084
-0.125  -0.192  -0.201   0.028  -0.209   0.601
 0.066   0.064   0.457  -0.557   0.518  -0.285
```

So the whole tensor is:

```
 0.153   0.000  -0.029   0.013   0.027  -0.190
-0.105  -0.308  -0.079   0.054  -0.213   0.521
 0.094   0.152   0.337  -0.474   0.311  -0.244
```

Its largest entry has a size of 0.52 ± 0.01 C/m². Worked out again, it changes by 0.005 with every frequency raised by 0.21%, as the tests moved the first frozen mode, with its noise added in quadrature.

The same shifts lower the elastic constants by ΛᵀΦ⁻¹Λ/V, from a mean of 348.0 GPa for C₁₁, C₂₂ and C₃₃ with the atoms held to 134.5. At zero field, in GPa, they are:

```
124.6   40.0   51.1   -2.6   -2.2    2.7
 40.0  133.8   47.3   -9.4   -3.6    3.5
 51.1   47.3  145.2  -22.2  -17.8    3.2
 -2.6   -9.4  -22.2   55.6   11.3   -3.1
 -2.2   -3.6  -17.8   11.3   37.0   -3.0
  2.7    3.5    3.2   -3.1   -3.0   47.2
```

The response to a stress is d = e C⁻¹, in pC/N:

```
  1.63   -0.16   -0.64   -0.25    0.25   -4.06
 -0.23   -2.42   -0.31    2.24   -5.94   11.02
 -0.14    0.07    2.39  -10.34   12.30   -5.23
```

Over all directions, the largest longitudinal coefficient, the charge on two faces for a force across them, is 11.4 ± 0.4 pC/N, along (0.49, -0.57, 0.66). Worked out again, it changes by 0.34 with every frequency raised by 0.21%, as the tests moved the first frozen mode, with its noise added in quadrature. The strained cells' mesh, cutoff and step weren't tested, and aren't in these error bars. In Kelvin's form, which doubles the shear constants, the lowest eigenvalue of the elastic constants is 59.4 GPa.

The log of the vibrations tells of the spins.

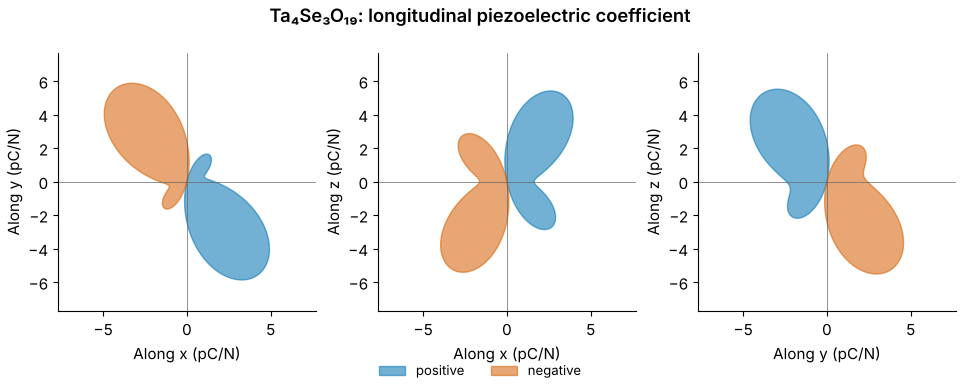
The longitudinal piezoelectric coefficient of polymorph S1 of Ta4Se3O19 in the three Cartesian planes. The distance from the centre is its size along that direction, and the colour its sign. A plane that looks empty has almost none.

## Polarisation

The point group 1 is polar. A polarisation has a meaning only against a non-polar reference, and the nearest centrosymmetric arrangement that was found in this cell needs an atom to move by 2.02 Å, so none is given.

## Second harmonics

The second-harmonic coefficients weren't calculated in these runs, since third-order perturbation theory was used only without spin.

The error bars are numerical, and rounded up. They leave out the functional's own error, which is usually the larger, and all effects of temperature.

These are this log's own runs. The modes and the unstrained crystal's tensors are from those of the earlier logs, whose wall times name their builds.

```
Our DFT code, r²SCAN+rVV10 with spin, the stress and forces of a strained cell: 26 atoms (P1 at rest), 5×5×4 k-points, 500 eV, 22 s (median of 12 runs) on one NVIDIA H100 GPU
```

## Limits

All values are at 0 K, for a single domain.
